# Electron–phonon coupling and superconductivity: Zn3Ga8Co, polymorph F2

Zn3Ga8Co is treated as an alloy, with no charges.

## Electron–phonon coupling and superconductivity of Zn3Ga8Co in polymorph F2

Structure: F2-183 (P1), 48 atoms, which stands for 85% of the polymorph's weight at 300 K; these results are for that ordering alone

Phonons scatter a metal's electrons between states at the Fermi level, and the strength λ of that scattering sets their extra mass and whether they pair. It is λ = N Σ ⟨|∂H/∂q|²⟩/ω², summed over the modes of a supercell, where N is its density of states for one spin, q is a mode's mass-weighted amplitude, and the mean is over pairs of states at the Fermi level.

The modes are sorted by frequency into groups. A group's modes are displaced together, each by A/ω with a random sign, so that the mean square change ΔH of the Hamiltonian is A² times the group's sum, apart from cross terms that average out over patterns of signs. A is set so that no atom moves by more than 0.04 Å. VASP calculates each arrangement forward and reversed. Its Hamiltonian is rebuilt among the states at rest within 2 eV of the Fermi level, from its levels and the overlaps of the smooth orbitals, and ΔH is half the difference of the two.

Gaussians stand for the Fermi surface, and their width is their standard deviation. S is the weighted sum of |ΔH|² over pairs of different states, and P their weight. Pairs that lie too close in wave vector for the supercell to tell apart have the rest of the weight, n² − P, where n is the mesh's own density of states. They take D, the variance of the states' own shifts. So the mean square is [S + (n² − P) D]/n², or S/P where P exceeds n².

The modes are those of the learned potential PET-MAD. The same runs correct their stiffness: r is DFT's restoring work on a group, −Σ F·u over the atoms' forces and displacements, over the potential's, which is A² for each mode. A group's coupling is then λ = N × mean square/(A² r), and its frequency is the potential's times √r.

### The density of states

The electron density of the primitive cell of 48 atoms was converged on a mesh of 4×3×3, in r²SCAN+rVV10:

```
ENCUT = 500
EDIFF = 4.8e-06
NBANDS = 358
ISMEAR = 0
SIGMA = 0.15
METAGGA = R2SCAN
LUSE_VDW = True
BPARAM = 11.95
CPARAM = 0.0093
ISYM = -1
```

```
       N       E                     dE             d eps       ncg     rms          rms(c)
DAV:   1    -0.530522980046E+03   -0.53052E+03   -0.24097E+01 17790   0.128E+02    0.513E+01
DAV:   2    -0.710083530624E+03   -0.17956E+03   -0.39646E+02 20025   0.461E+02    0.106E+02
DAV:   3    -0.570221825476E+03    0.13986E+03   -0.26768E+02 20475   0.164E+02    0.540E+01
DAV:   4    -0.530086760965E+03    0.40135E+02   -0.47517E+01 20955   0.180E+02    0.356E+01
DAV:   5    -0.520404933135E+03    0.96818E+01   -0.30274E+01 23070   0.676E+01    0.249E+01
DAV:   6    -0.515639535719E+03    0.47654E+01   -0.63895E+00 23355   0.370E+01    0.176E+01
DAV:   7    -0.513550954920E+03    0.20886E+01   -0.39028E+00 22725   0.286E+01    0.105E+01
DAV:   8    -0.513584851514E+03   -0.33897E-01   -0.14360E+00 22590   0.169E+01    0.111E+01
DAV:   9    -0.512561528241E+03    0.10233E+01   -0.98686E-01 22875   0.168E+01    0.413E+00
DAV:  10    -0.512554189403E+03    0.73388E-02   -0.37561E-01 21480   0.374E+00    0.311E+00
DAV:  11    -0.512470683740E+03    0.83506E-01   -0.12830E-01 22785   0.603E+00    0.146E+00
DAV:  12    -0.512465247110E+03    0.54366E-02   -0.10789E-01 20370   0.332E+00    0.994E-01
DAV:  13    -0.512461851560E+03    0.33956E-02   -0.26872E-02 21135   0.248E+00    0.433E-01
DAV:  14    -0.512462917326E+03   -0.10658E-02   -0.16112E-02 20655   0.670E-01    0.318E-01
DAV:  15    -0.512462715482E+03    0.20184E-03   -0.16615E-03 21240   0.374E-01    0.266E-01
DAV:  16    -0.512462324989E+03    0.39049E-03   -0.15375E-03 19875   0.808E-01    0.146E-01
DAV:  17    -0.512462211484E+03    0.11351E-03   -0.85328E-04 20220   0.400E-01    0.237E-02
DAV:  18    -0.512462263904E+03   -0.52420E-04   -0.43238E-04 18210   0.244E-01    0.755E-02
DAV:  19    -0.512462246855E+03    0.17049E-04   -0.18515E-04 23670   0.165E-01    0.210E-02
DAV:  20    -0.512462255207E+03   -0.83526E-05   -0.55527E-05 14040   0.802E-02    0.316E-02
DAV:  21    -0.512462243403E+03    0.11804E-04   -0.17751E-05 11100   0.917E-02    0.146E-02
DAV:  22    -0.512462245357E+03   -0.19538E-05   -0.44186E-06  8070   0.534E-02
   1 F= -.51246225E+03 E0= -.51239677E+03  d E =-.130944E+00
 E-fermi :   6.1425
```

With that density and the kinetic-energy density held, the levels were found again on a mesh of 8×5×5, where the electrons fill them to 6.1563 eV. That mesh gives:

| Gaussians' width (eV) | States per eV, spin and cell at the Fermi level |
| --- | --- |
| 0.05 | 5.3220 |
| 0.1 | 5.3931 |
| 0.15 | 5.6558 |
| 0.2 | 5.8611 |
| 0.3 | 6.1977 |

With Gaussians of 0.1 eV, from −1 to +1 eV about the Fermi level in steps of 0.05 eV, it is:

```
8.455 8.069 7.787 7.644 7.628 7.676 7.724 7.725 7.665 7.559 7.432 7.292 7.130 6.944 6.746 6.520 6.234 5.897 5.591 5.411 5.393 5.511 5.715 5.945 6.139 6.263 6.331 6.390 6.496 6.692 6.981 7.319 7.653 7.955 8.216 8.423 8.565 8.644 8.678 8.687 8.685
```

λ and the Sommerfeld coefficient take the density of states at 0.15 eV, 0.236 per eV and atom.

### The main supercell, of 96 atoms

Its vectors are 12.36, 12.82 and 13.10 Å long. The potential's phonons, in THz, are:

```
0.83 1.08 1.16 1.20 1.22 1.26 1.31 1.32 1.33 1.38 1.42 1.44 1.47 1.47 1.51 1.55
1.57 1.61 1.63 1.65 1.67 1.67 1.68 1.70 1.72 1.72 1.74 1.76 1.76 1.77 1.80 1.82
1.83 1.84 1.86 1.86 1.92 1.94 1.95 1.98 1.99 2.00 2.02 2.03 2.03 2.08 2.09 2.10
2.11 2.12 2.13 2.16 2.18 2.19 2.21 2.24 2.25 2.29 2.30 2.34 2.35 2.36 2.38 2.39
2.40 2.40 2.45 2.46 2.46 2.51 2.52 2.54 2.55 2.56 2.59 2.60 2.62 2.62 2.66 2.75
2.75 2.79 2.80 2.82 2.83 2.87 2.88 2.95 2.95 2.99 2.99 3.04 3.05 3.05 3.06 3.12
3.13 3.13 3.18 3.18 3.21 3.26 3.26 3.27 3.34 3.35 3.36 3.36 3.37 3.41 3.42 3.45
3.47 3.48 3.51 3.54 3.55 3.58 3.59 3.62 3.67 3.67 3.68 3.72 3.74 3.77 3.79 3.83
3.83 3.85 3.87 3.90 3.90 3.92 3.99 3.99 4.02 4.06 4.08 4.13 4.13 4.14 4.15 4.17
4.18 4.20 4.24 4.25 4.27 4.28 4.28 4.30 4.33 4.36 4.36 4.40 4.41 4.42 4.43 4.46
4.46 4.48 4.49 4.51 4.55 4.56 4.59 4.61 4.63 4.63 4.67 4.70 4.79 4.80 4.85 4.88
4.90 4.91 4.98 5.01 5.03 5.05 5.09 5.12 5.14 5.15 5.18 5.18 5.19 5.24 5.24 5.25
5.29 5.33 5.35 5.37 5.40 5.42 5.43 5.45 5.46 5.48 5.48 5.51 5.54 5.60 5.61 5.62
5.72 5.72 5.74 5.75 5.78 5.80 5.85 5.87 5.88 5.92 5.94 5.95 5.96 6.03 6.05 6.10
6.13 6.15 6.21 6.24 6.26 6.30 6.31 6.35 6.41 6.42 6.47 6.50 6.52 6.58 6.64 6.67
6.74 6.77 6.80 6.80 6.82 6.86 6.87 6.88 6.94 6.96 6.98 6.99 7.05 7.27 7.36 7.45
7.47 7.52 7.53 7.79 7.83 7.90 7.96 8.03 8.03 8.12 8.15 8.17 8.22 8.29 8.34 8.37
8.37 8.50 8.55 8.61 8.64 8.69 8.75 8.86 8.89 8.95 9.01 9.38 9.41
```

| Group | Modes | From (THz) | To (THz) | Geometric mean (THz) | Share on Co | Share on Zn | Share on Ga |
| --- | --- | --- | --- | --- | --- | --- | --- |
| 1 | 31 | 0.83 | 1.80 | 1.48 | 0.01 | 0.28 | 0.71 |
| 2 | 48 | 1.82 | 2.66 | 2.22 | 0.01 | 0.27 | 0.72 |
| 3 | 60 | 2.75 | 4.08 | 3.38 | 0.02 | 0.28 | 0.70 |
| 4 | 84 | 4.13 | 6.05 | 4.98 | 0.05 | 0.26 | 0.68 |
| 5 | 62 | 6.10 | 9.41 | 7.39 | 0.29 | 0.17 | 0.55 |

At rest, on a 3×3×3 mesh of 14 distinct wave vectors, VASP gave the lines below. Each batch of displaced runs had its own run at rest, so n and P can differ in their last digits from those shown.

```
       N       E                     dE             d eps       ncg     rms          rms(c)
DAV:   1    -0.107138821420E+04   -0.10714E+04   -0.51973E+01 29040   0.130E+02    0.810E+01
DAV:   2    -0.148179885858E+04   -0.41041E+03   -0.77471E+02 33960   0.417E+02    0.159E+02
DAV:   3    -0.117858137746E+04    0.30322E+03   -0.60940E+02 33600   0.171E+02    0.821E+01
DAV:   4    -0.107197809816E+04    0.10660E+03   -0.15409E+02 33600   0.195E+02    0.534E+01
DAV:   5    -0.105182354659E+04    0.20155E+02   -0.76486E+01 36300   0.575E+01    0.407E+01
DAV:   6    -0.103180621857E+04    0.20017E+02   -0.26246E+01 36180   0.739E+01    0.268E+01
DAV:   7    -0.102877833238E+04    0.30279E+01   -0.13771E+01 35340   0.287E+01    0.183E+01
DAV:   8    -0.102830177192E+04    0.47656E+00   -0.38162E+00 35520   0.168E+01    0.184E+01
DAV:   9    -0.102517216817E+04    0.31296E+01   -0.29051E+00 35640   0.211E+01    0.663E+00
DAV:  10    -0.102530094478E+04   -0.12878E+00   -0.11680E+00 35460   0.472E+00    0.594E+00
DAV:  11    -0.102527942387E+04    0.21521E-01   -0.14688E-01 36900   0.323E+00    0.623E+00
DAV:  12    -0.102488273014E+04    0.39669E+00   -0.56260E-01 35820   0.106E+01    0.193E+00
DAV:  13    -0.102492093229E+04   -0.38202E-01   -0.39448E-01 34260   0.231E+00    0.233E+00
DAV:  14    -0.102489833677E+04    0.22596E-01   -0.36851E-02 35070   0.220E+00    0.128E+00
DAV:  15    -0.102489343288E+04    0.49039E-02   -0.29062E-02 31140   0.198E+00    0.852E-01
DAV:  16    -0.102489113197E+04    0.23009E-02   -0.12635E-02 34470   0.122E+00    0.394E-01
DAV:  17    -0.102489292821E+04   -0.17962E-02   -0.81647E-03 34080   0.778E-01    0.500E-01
DAV:  18    -0.102489142785E+04    0.15004E-02   -0.41209E-03 31560   0.671E-01    0.204E-01
DAV:  19    -0.102489250414E+04   -0.10763E-02   -0.41882E-03 36060   0.691E-01    0.360E-01
DAV:  20    -0.102489180339E+04    0.70075E-03   -0.14589E-03 34290   0.290E-01    0.238E-01
DAV:  21    -0.102489150075E+04    0.30264E-03   -0.10227E-03 28050   0.413E-01    0.104E-01
DAV:  22    -0.102489145035E+04    0.50394E-04   -0.40998E-04 27030   0.144E-01    0.146E-02
DAV:  23    -0.102489145571E+04   -0.53578E-05   -0.56123E-05 21630   0.449E-02
   1 F= -.10248915E+04 E0= -.10247481E+04  d E =-.286795E+00
 E-fermi :   6.1598
```

The root mean square force is 0.021 eV/Å. The levels within 0.45 eV of the Fermi level, measured from it, are:

```
Γ: −0.414 −0.364 −0.250 −0.136 −0.094 0.053 0.059 0.109 0.191 0.217 0.378
(0, 0, 0.333): −0.400 −0.327 −0.318 −0.044 0.077 0.102 0.159 0.245 0.254 0.325 0.325 0.407 0.412 0.432
(0, 0.333, −0.333): −0.336 −0.234 −0.187 −0.167 −0.106 −0.056 0.048 0.055 0.087 0.176 0.313 0.371 0.445
(0, 0.333, 0): −0.384 −0.242 −0.140 −0.071 −0.046 0.020 0.037 0.144 0.162 0.182 0.262 0.377 0.389
(0, 0.333, 0.333): −0.417 −0.412 −0.188 −0.118 −0.104 −0.002 0.093 0.104 0.192 0.213 0.224 0.279 0.323
(0.333, −0.333, −0.333): −0.428 −0.343 −0.313 −0.113 −0.079 0.010 0.091 0.147 0.229
(0.333, −0.333, 0): −0.430 −0.407 −0.277 −0.254 −0.205 −0.141 −0.040 0.193 0.273 0.295
(0.333, −0.333, 0.333): −0.431 −0.306 −0.257 −0.254 −0.170 −0.110 −0.021 0.200 0.210 0.301 0.394
(0.333, 0, −0.333): −0.423 −0.352 −0.252 −0.239 −0.142 −0.125 −0.019 0.217 0.320 0.369
(0.333, 0, 0): −0.424 −0.336 −0.301 −0.170 −0.032 −0.002 0.065 0.172 0.206
(0.333, 0, 0.333): −0.359 −0.356 −0.275 −0.205 −0.180 −0.148 0.017 0.215 0.267 0.278 0.420
(0.333, 0.333, −0.333): −0.443 −0.442 −0.386 −0.340 −0.285 −0.049 −0.031 −0.015 0.086 0.148 0.331 0.390
(0.333, 0.333, 0): −0.391 −0.387 −0.275 −0.072 0.009 0.044 0.094 0.145 0.247
(0.333, 0.333, 0.333): −0.146 −0.144 −0.043 −0.017 0.022 0.246 0.352 0.378
```

With Gaussians of 0.15 eV this mesh has n = 12.5537 states per eV and spin, and its pairs of different states have the weight P = 141.7066 per eV².

As an example of the elements, these are the sizes in meV of pattern 1's ΔH among the levels nearest the Fermi level at (0, 0.333, 0), which lie at −0.140, −0.071, −0.046, 0.020, 0.037 and 0.144 eV:

```
Group 1
   1.91    1.00    4.79    4.46    1.34    0.94
   1.00    5.72    1.39    1.53    2.20    1.77
   4.79    1.39    6.59    4.86    2.80    4.81
   4.46    1.53    4.86    2.82    2.35    3.22
   1.34    2.20    2.80    2.35    2.59    2.56
   0.94    1.77    4.81    3.22    2.56    1.77
Group 2
   1.36    0.71    0.70    1.54    1.23    0.66
   0.71    1.82    2.65    1.17    0.19    1.27
   0.70    2.65    1.01    1.11    3.46    2.89
   1.54    1.17    1.11    1.74    1.31    1.47
   1.23    0.19    3.46    1.31    4.86    0.83
   0.66    1.27    2.89    1.47    0.83    0.15
Group 3
   2.75    2.60    3.28    2.60    4.97    2.95
   2.60    0.42    1.99    6.67    4.66    2.99
   3.28    1.99    0.26    1.98    7.18    2.93
   2.60    6.67    1.98    6.10    4.25    3.47
   4.97    4.66    7.18    4.25    2.06    4.27
   2.95    2.99    2.93    3.47    4.27    5.36
Group 4
   1.43    5.85    6.19    1.36    1.85    7.63
   5.85    0.57    3.19    2.28    1.84    5.28
   6.19    3.19    3.04    8.52    3.01    5.28
   1.36    2.28    8.52    1.63    3.26    7.41
   1.85    1.84    3.01    3.26   12.42    1.68
   7.63    5.28    5.28    7.41    1.68    3.12
Group 5
   7.26    3.09    2.37    3.94    3.15    5.92
   3.09    6.10    2.66    3.07    1.80    5.65
   2.37    2.66    4.26    1.76   10.52    1.47
   3.94    3.07    1.76    2.99    2.84    1.63
   3.15    1.80   10.52    2.84    3.66    2.72
   5.92    5.65    1.47    1.63    2.72    7.73
```

Pattern 1. VASP's last line for each group, forward and then reversed:

```
   1 F= -.10248810E+04 E0= -.10247378E+04  d E =-.286518E+00
   1 F= -.10248814E+04 E0= -.10247378E+04  d E =-.287111E+00
   1 F= -.10248782E+04 E0= -.10247347E+04  d E =-.287012E+00
   1 F= -.10248776E+04 E0= -.10247342E+04  d E =-.286780E+00
   1 F= -.10248264E+04 E0= -.10246824E+04  d E =-.287914E+00
   1 F= -.10248268E+04 E0= -.10246838E+04  d E =-.285969E+00
   1 F= -.10247475E+04 E0= -.10246046E+04  d E =-.285835E+00
   1 F= -.10247535E+04 E0= -.10246095E+04  d E =-.288006E+00
   1 F= -.10247290E+04 E0= -.10245867E+04  d E =-.284672E+00
   1 F= -.10247065E+04 E0= -.10245617E+04  d E =-.289463E+00
```

| Group | A² (meV) | DFT's work (meV) | S (meV²/eV²) | D (meV²) | Mean square (meV²) | Its λ |
| --- | --- | --- | --- | --- | --- | --- |
| 1 | 0.7540 | 23.37 | 1297.267 | 13.047 | 9.547 | 0.1432 |
| 2 | 0.5793 | 28.74 | 575.878 | 4.288 | 4.086 | 0.0772 |
| 3 | 2.2139 | 132.36 | 2302.692 | 10.544 | 15.674 | 0.0804 |
| 4 | 3.4878 | 284.54 | 4660.398 | 28.248 | 32.420 | 0.1083 |
| 5 | 5.7835 | 347.33 | 2417.738 | 22.785 | 17.639 | 0.0356 |

Here N = 2 × 5.6558 = 11.3116 per eV, which is kept at every width. Pattern 2 wasn't run to its end, and isn't used. Pattern 3 wasn't run to its end, and isn't used. Averaged over the patterns:

| Group | r | Frequency times √r (THz) | λ at 0.05 eV | λ at 0.1 eV | λ at 0.15 eV | λ at 0.2 eV | λ at 0.3 eV |
| --- | --- | --- | --- | --- | --- | --- | --- |
| 1 | 1.000 | 1.48 | 0.1170 | 0.1358 | 0.1432 | 0.1438 | 0.1406 |
| 2 | 1.034 | 2.26 | 0.0584 | 0.0705 | 0.0772 | 0.0792 | 0.0809 |
| 3 | 0.996 | 3.37 | 0.0652 | 0.0781 | 0.0804 | 0.0806 | 0.0801 |
| 4 | 0.971 | 4.91 | 0.0876 | 0.1054 | 0.1083 | 0.1076 | 0.1043 |
| 5 | 0.969 | 7.28 | 0.0341 | 0.0345 | 0.0356 | 0.0361 | 0.0362 |
| Sum |  |  | 0.3622 | 0.4242 | 0.4447 | 0.4473 | 0.4421 |

### The small supercell, of 48 atoms

Its vectors are 6.41, 10.85 and 12.09 Å long. The potential's phonons, in THz, are:

```
0.83 1.08 1.16 1.22 1.32 1.38 1.47 1.55 1.61 1.65 1.67 1.70 1.72 1.74 1.77 1.82
1.83 1.84 1.86 1.94 1.99 2.02 2.08 2.10 2.11 2.18 2.24 2.25 2.30 2.36 2.39 2.40
2.46 2.51 2.54 2.56 2.60 2.62 2.62 2.75 2.82 2.88 2.95 2.99 2.99 3.05 3.13 3.18
3.21 3.26 3.34 3.35 3.36 3.41 3.45 3.47 3.54 3.59 3.62 3.68 3.74 3.79 3.83 3.85
3.90 3.99 4.02 4.06 4.13 4.15 4.18 4.20 4.25 4.28 4.33 4.36 4.40 4.43 4.46 4.48
4.49 4.56 4.59 4.61 4.63 4.67 4.85 4.90 4.98 5.09 5.14 5.18 5.19 5.24 5.25 5.35
5.37 5.42 5.46 5.48 5.61 5.62 5.72 5.75 5.78 5.85 5.88 5.94 5.96 6.03 6.10 6.15
6.26 6.31 6.41 6.47 6.50 6.58 6.67 6.74 6.80 6.82 6.86 6.96 6.99 7.36 7.45 7.53
7.83 7.96 8.03 8.15 8.17 8.34 8.37 8.50 8.64 8.75 8.89 8.95 9.38
```

| Group | Modes | From (THz) | To (THz) | Geometric mean (THz) | Share on Co | Share on Zn | Share on Ga |
| --- | --- | --- | --- | --- | --- | --- | --- |
| 1 | 14 | 0.83 | 1.74 | 1.41 | 0.01 | 0.29 | 0.70 |
| 2 | 26 | 1.77 | 2.75 | 2.22 | 0.01 | 0.27 | 0.72 |
| 3 | 28 | 2.82 | 4.06 | 3.43 | 0.02 | 0.28 | 0.70 |
| 4 | 42 | 4.13 | 6.03 | 4.97 | 0.05 | 0.26 | 0.68 |
| 5 | 31 | 6.10 | 9.38 | 7.39 | 0.28 | 0.17 | 0.55 |

At rest, on a 4×3×3 mesh of 18 distinct wave vectors, VASP gave the lines below. Each batch of displaced runs had its own run at rest, so n and P can differ in their last digits from those shown.

```
       N       E                     dE             d eps       ncg     rms          rms(c)
DAV:   1    -0.530522826838E+03   -0.53052E+03   -0.24094E+01 17775   0.128E+02    0.513E+01
DAV:   2    -0.710121433814E+03   -0.17960E+03   -0.39649E+02 20025   0.461E+02    0.106E+02
DAV:   3    -0.570241855065E+03    0.13988E+03   -0.26773E+02 20505   0.164E+02    0.540E+01
DAV:   4    -0.530091577572E+03    0.40150E+02   -0.47528E+01 20970   0.180E+02    0.356E+01
DAV:   5    -0.520404305792E+03    0.96873E+01   -0.30269E+01 23055   0.676E+01    0.249E+01
DAV:   6    -0.515645822095E+03    0.47585E+01   -0.63871E+00 23355   0.369E+01    0.177E+01
DAV:   7    -0.513550004393E+03    0.20958E+01   -0.39082E+00 22695   0.286E+01    0.105E+01
DAV:   8    -0.513583647693E+03   -0.33643E-01   -0.14367E+00 22605   0.169E+01    0.111E+01
DAV:   9    -0.512561248541E+03    0.10224E+01   -0.98662E-01 22830   0.168E+01    0.413E+00
DAV:  10    -0.512554426303E+03    0.68222E-02   -0.37497E-01 21465   0.374E+00    0.311E+00
DAV:  11    -0.512470541622E+03    0.83885E-01   -0.12919E-01 22800   0.606E+00    0.145E+00
DAV:  12    -0.512465205417E+03    0.53362E-02   -0.10777E-01 20340   0.331E+00    0.990E-01
DAV:  13    -0.512461844182E+03    0.33612E-02   -0.26804E-02 20985   0.248E+00    0.432E-01
DAV:  14    -0.512462920981E+03   -0.10768E-02   -0.16170E-02 20745   0.672E-01    0.318E-01
DAV:  15    -0.512462719193E+03    0.20179E-03   -0.16433E-03 21255   0.372E-01    0.267E-01
DAV:  16    -0.512462332234E+03    0.38696E-03   -0.15445E-03 19905   0.813E-01    0.149E-01
DAV:  17    -0.512462211487E+03    0.12075E-03   -0.86194E-04 20280   0.407E-01    0.236E-02
DAV:  18    -0.512462264163E+03   -0.52676E-04   -0.43520E-04 18240   0.244E-01    0.758E-02
DAV:  19    -0.512462246850E+03    0.17314E-04   -0.18621E-04 23850   0.166E-01    0.211E-02
DAV:  20    -0.512462254727E+03   -0.78775E-05   -0.54601E-05 13905   0.782E-02    0.309E-02
DAV:  21    -0.512462243360E+03    0.11368E-04   -0.17346E-05 10980   0.912E-02    0.149E-02
DAV:  22    -0.512462245213E+03   -0.18535E-05   -0.43737E-06  8070   0.534E-02
   1 F= -.51246225E+03 E0= -.51239677E+03  d E =-.130944E+00
 E-fermi :   6.1425
```

The root mean square force is 0.025 eV/Å. The levels within 0.45 eV of the Fermi level, measured from it, are:

```
(0.125, −0.333, −0.333): −0.362 −0.270 0.085
(0.125, −0.333, 0): −0.416 −0.310 −0.008 0.249
(0.125, −0.333, 0.333): −0.303 −0.158 −0.093 0.264 0.342
(0.125, 0, −0.333): −0.432 −0.319 −0.166 0.271 0.397
(0.125, 0, 0): −0.446 −0.356 −0.189 0.306
(0.125, 0, 0.333): −0.239 0.037 0.119 0.354 0.394
(0.125, 0.333, −0.333): −0.382 −0.169 0.077 0.233 0.295
(0.125, 0.333, 0): −0.439 −0.358 −0.244 0.019 0.102
(0.125, 0.333, 0.333): −0.407 −0.185 −0.023 0.244 0.351
(0.375, −0.333, −0.333): −0.423 −0.368 −0.209 −0.107 −0.007 0.154 0.296
(0.375, −0.333, 0): −0.345 −0.162 −0.116 −0.004 0.253 0.380
(0.375, −0.333, 0.333): −0.424 −0.323 −0.014 0.076 0.127 0.317
(0.375, 0, −0.333): −0.401 −0.168 −0.038 0.202 0.338
(0.375, 0, 0): −0.367 −0.313 −0.261 0.096 0.149 0.226
(0.375, 0, 0.333): −0.409 −0.355 −0.205 −0.072 0.027 0.128 0.350
(0.375, 0.333, −0.333): −0.308 −0.215 −0.155 −0.022 0.061 0.176 0.360 0.448
(0.375, 0.333, 0): −0.330 −0.243 −0.099 0.043 0.153 0.219 0.244 0.394
(0.375, 0.333, 0.333): −0.274 −0.142 −0.047 0.065 0.151 0.249
```

With Gaussians of 0.15 eV this mesh has n = 5.9059 states per eV and spin, and its pairs of different states have the weight P = 29.1850 per eV².

As an example of the elements, these are the sizes in meV of pattern 1's ΔH among the levels nearest the Fermi level at (0.375, 0.333, 0.333), which lie at −0.274, −0.142, −0.047, 0.065, 0.151 and 0.249 eV:

```
Group 1
   2.39    3.45    3.03    3.07    3.57    3.75
   3.45    3.45    2.07    4.72    7.99    1.80
   3.03    2.07    5.70    2.29    2.38    1.10
   3.07    4.72    2.29    8.09    5.29    8.02
   3.57    7.99    2.38    5.29    1.34    3.62
   3.75    1.80    1.10    8.02    3.62    8.42
Group 2
   1.30    2.48    2.27    4.07    4.01    4.75
   2.48    4.06    1.85    3.12    4.02    5.16
   2.27    1.85    1.46    5.71    6.23    4.48
   4.07    3.12    5.71    5.83    5.65    2.60
   4.01    4.02    6.23    5.65    4.14    4.94
   4.75    5.16    4.48    2.60    4.94    1.43
Group 3
   5.40    3.08    1.06    3.97    4.28    9.27
   3.08    6.42   12.26    5.15    8.33    3.45
   1.06   12.26    2.51    6.22    5.07    6.94
   3.97    5.15    6.22   13.70    5.58    6.64
   4.28    8.33    5.07    5.58    9.27    5.86
   9.27    3.45    6.94    6.64    5.86    7.37
Group 4
   5.20    2.60    7.01   11.10    0.63   15.91
   2.60    7.25    7.31    2.44    9.22    4.90
   7.01    7.31    8.29    7.52   15.64    8.97
  11.10    2.44    7.52   11.23    1.48    0.98
   0.63    9.22   15.64    1.48    6.60   10.13
  15.91    4.90    8.97    0.98   10.13    4.85
Group 5
   0.54    3.14    3.47    1.45    5.00    5.44
   3.14    5.45    3.96    5.58    5.39    1.06
   3.47    3.96    0.11    6.16    4.07    2.89
   1.45    5.58    6.16    2.77    6.72    4.92
   5.00    5.39    4.07    6.72    1.14    3.91
   5.44    1.06    2.89    4.92    3.91    2.10
```

Pattern 1. VASP's last line for each group, forward and then reversed:

```
   1 F= -.51245628E+03 E0= -.51239088E+03  d E =-.130788E+00
   1 F= -.51246005E+03 E0= -.51239440E+03  d E =-.131301E+00
   1 F= -.51244849E+03 E0= -.51238296E+03  d E =-.131067E+00
   1 F= -.51245045E+03 E0= -.51238497E+03  d E =-.130953E+00
   1 F= -.51243418E+03 E0= -.51236794E+03  d E =-.132468E+00
   1 F= -.51243906E+03 E0= -.51237432E+03  d E =-.129483E+00
   1 F= -.51240418E+03 E0= -.51233900E+03  d E =-.130356E+00
   1 F= -.51239823E+03 E0= -.51233230E+03  d E =-.131864E+00
   1 F= -.51235269E+03 E0= -.51228760E+03  d E =-.130175E+00
   1 F= -.51235177E+03 E0= -.51228577E+03  d E =-.132006E+00
```

| Group | A² (meV) | DFT's work (meV) | S (meV²/eV²) | D (meV²) | Mean square (meV²) | Its λ |
| --- | --- | --- | --- | --- | --- | --- |
| 1 | 0.6708 | 9.57 | 556.009 | 24.101 | 19.876 | 0.1632 |
| 2 | 1.0344 | 27.39 | 458.768 | 15.355 | 15.660 | 0.0862 |
| 3 | 1.9408 | 52.60 | 1114.857 | 29.066 | 36.709 | 0.1085 |
| 4 | 3.0237 | 123.93 | 1520.903 | 56.837 | 52.884 | 0.1011 |
| 5 | 7.2649 | 220.84 | 1229.805 | 44.026 | 42.446 | 0.0340 |

Pattern 2. VASP's last line for each group, forward and then reversed:

```
   1 F= -.51245803E+03 E0= -.51239197E+03  d E =-.132121E+00
   1 F= -.51245918E+03 E0= -.51239419E+03  d E =-.129981E+00
   1 F= -.51245145E+03 E0= -.51238564E+03  d E =-.131622E+00
   1 F= -.51245468E+03 E0= -.51238953E+03  d E =-.130303E+00
   1 F= -.51242886E+03 E0= -.51236298E+03  d E =-.131752E+00
   1 F= -.51242283E+03 E0= -.51235753E+03  d E =-.130588E+00
   1 F= -.51239989E+03 E0= -.51233416E+03  d E =-.131467E+00
   1 F= -.51240798E+03 E0= -.51234259E+03  d E =-.130771E+00
   1 F= -.51240860E+03 E0= -.51234356E+03  d E =-.130061E+00
   1 F= -.51240502E+03 E0= -.51233901E+03  d E =-.132009E+00
```

| Group | A² (meV) | DFT's work (meV) | S (meV²/eV²) | D (meV²) | Mean square (meV²) | Its λ |
| --- | --- | --- | --- | --- | --- | --- |
| 1 | 0.6707 | 8.64 | 618.328 | 18.074 | 20.678 | 0.1698 |
| 2 | 0.7835 | 19.67 | 379.035 | 17.169 | 13.670 | 0.0993 |
| 3 | 2.6692 | 74.96 | 820.111 | 21.076 | 26.954 | 0.0580 |
| 4 | 2.8870 | 118.58 | 1404.297 | 39.428 | 46.698 | 0.0935 |
| 5 | 3.7170 | 111.84 | 648.865 | 20.996 | 22.031 | 0.0345 |

Pattern 3. VASP's last line for each group, forward and then reversed:

```
   1 F= -.51245701E+03 E0= -.51239093E+03  d E =-.132160E+00
   1 F= -.51245453E+03 E0= -.51238961E+03  d E =-.129839E+00
   1 F= -.51245324E+03 E0= -.51238775E+03  d E =-.130977E+00
   1 F= -.51245010E+03 E0= -.51238466E+03  d E =-.130891E+00
   1 F= -.51242076E+03 E0= -.51235564E+03  d E =-.130242E+00
   1 F= -.51242813E+03 E0= -.51236208E+03  d E =-.132094E+00
   1 F= -.51239673E+03 E0= -.51233164E+03  d E =-.130188E+00
   1 F= -.51239538E+03 E0= -.51232933E+03  d E =-.132085E+00
   1 F= -.51238201E+03 E0= -.51231671E+03  d E =-.130603E+00
   1 F= -.51237416E+03 E0= -.51230849E+03  d E =-.131338E+00
```

| Group | A² (meV) | DFT's work (meV) | S (meV²/eV²) | D (meV²) | Mean square (meV²) | Its λ |
| --- | --- | --- | --- | --- | --- | --- |
| 1 | 0.9430 | 15.06 | 784.245 | 33.432 | 27.943 | 0.1632 |
| 2 | 0.8667 | 22.46 | 593.889 | 11.839 | 18.960 | 0.1245 |
| 3 | 2.8049 | 77.41 | 1412.488 | 39.034 | 46.869 | 0.0959 |
| 4 | 3.2507 | 134.12 | 1256.443 | 47.428 | 43.766 | 0.0778 |
| 5 | 5.6604 | 168.87 | 1336.194 | 35.712 | 44.139 | 0.0454 |

Here N = 1 × 5.6558 = 5.6558 per eV, which is kept at every width. Averaged over the patterns:

| Group | r | Frequency times √r (THz) | λ at 0.05 eV | λ at 0.1 eV | λ at 0.15 eV | λ at 0.2 eV | λ at 0.3 eV |
| --- | --- | --- | --- | --- | --- | --- | --- |
| 1 | 1.027 | 1.43 | 0.1695 | 0.1613 | 0.1654 | 0.1669 | 0.1644 |
| 2 | 0.994 | 2.21 | 0.0948 | 0.1003 | 0.1033 | 0.1061 | 0.1067 |
| 3 | 0.985 | 3.40 | 0.0614 | 0.0812 | 0.0875 | 0.0899 | 0.0892 |
| 4 | 0.979 | 4.92 | 0.0700 | 0.0869 | 0.0908 | 0.0924 | 0.0925 |
| 5 | 0.971 | 7.28 | 0.0337 | 0.0393 | 0.0380 | 0.0368 | 0.0353 |
| Sum |  |  | 0.4294 | 0.4690 | 0.4850 | 0.4921 | 0.4882 |

### The coupling and the temperature

| Gaussians' width (eV) | States per eV and atom at the Fermi level | λ in 96 atoms, at a fixed density of states | λ in 48 atoms, at a fixed density of states |
| --- | --- | --- | --- |
| 0.05 | 0.2218 | 0.362 | 0.429 |
| 0.1 | 0.2247 | 0.424 | 0.469 |
| 0.15 | 0.2357 | 0.445 | 0.485 |
| 0.2 | 0.2442 | 0.447 | 0.492 |
| 0.3 | 0.2582 | 0.442 | 0.488 |

The main supercell's one pattern gives λ = 0.445 at 0.15 eV. Each group's standard deviation over the patterns, as a share of its mean and pooled over the supercells, is 0.02, 0.19, 0.30, 0.13 and 0.17. Times its part of λ and over √1, these give 0.0033, 0.0146, 0.0242, 0.0141 and 0.0060, which in quadrature are the sampling error. The other errors are the difference from the smaller supercell, the average's largest change over the widths at which its mesh keeps half its density of states, and the density of states' largest change with the width:

| Sampling | Difference from the smaller cell, its sampling included | Gaussians' width in the average | In the density of states | In quadrature |
| --- | --- | --- | --- | --- |
| 0.032 | 0.040 | 0.082 | 0.043 | 0.106 |

At 47.99 K for each THz the groups' frequencies are 71, 108, 162, 235 and 349 K. Weighted by their parts of λ, their logarithmic mean is ω_log = 135 K and their root mean square is ω₂ = 178 K.

Allen and Dynes's formula is Tc = f₁ f₂ (ω_log/1.2) exp[−1.04 (1 + λ)/(λ − μ* (1 + 0.62 λ))], with f₁ = [1 + (λ/(2.46 (1 + 3.8 μ*)))^(3/2)]^(1/3) and f₂ = 1 + (ω₂/ω_log − 1) λ²/(λ² + (1.82 (1 + 6.3 μ*) ω₂/ω_log)²). It is zero where the denominator isn't positive. For μ* = 0.1 the denominator is 0.317, f₁ = 1.016 and f₂ = 1.004. In K, at λ and at the two ends of its bar:

| Coulomb repulsion μ*, a setting | At λ = 0.44 | At λ = 0.34 | At λ = 0.55 |
| --- | --- | --- | --- |
| 0 | 4.0 | 1.9 | 6.3 |
| 0.1 | 1.0 | 0.19 | 2.4 |
| 0.13 | 0.52 | 0.05 | 1.6 |
| 0.16 | 0.22 | under 0.01 | 0.95 |

The electrons' heat capacity is γT, with γ = (π²k²/3) × 0.2357 per eV and atom × (1 + λ) = 0.802 mJ/K² for a mole of atoms.

The density's relative error, 0.096, moves both factors, and λ's other errors come to 0.097, so γ's bar is 0.555 × √(0.097² + [0.096 × (1 + 2λ)]²) = 0.114 mJ/K². The smaller supercell has ω_log = 126 K.

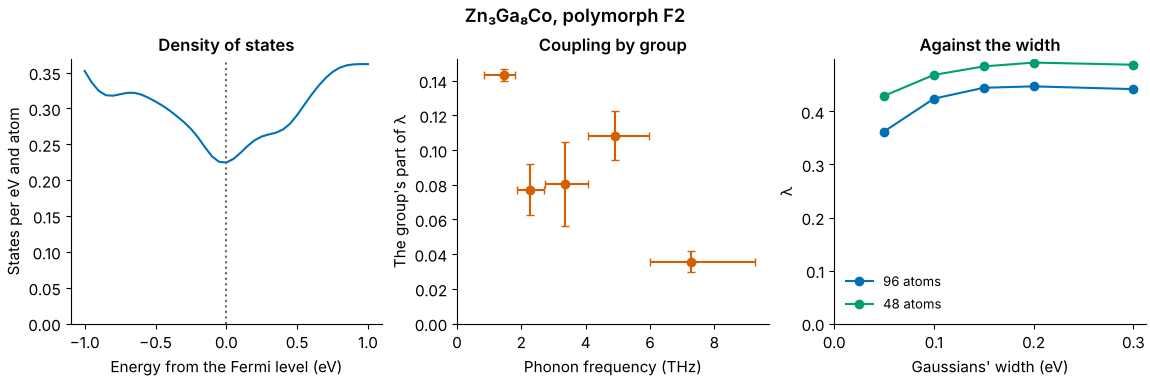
The density of states of both spins, with Gaussians of 0.1 eV (left). Each group of phonons' part of the coupling λ in the main supercell, with its range of frequencies and its sampling error (middle). The whole of λ against the width of the Gaussians that stand for the Fermi surface, at a fixed density of states (right).

### Limits

The main supercell holds 2 of the phonons' wave vectors, and the smaller one Γ alone. In the smaller one, pairs of different states have 84% of the weight, against 90% in the main one, and the states' own shifts stand in for the rest.

The Coulomb repulsion μ* wasn't calculated, so the temperature is given for several settings, and always with the same mean phonon.

Every mode takes its group's mean correction to the stiffness, though the coupling itself softens the modes that couple most. Using the mean therefore tends to underestimate λ, which no bar covers.

The theory is isotropic and harmonic. Spin polarisation, spin fluctuations and spin–orbit coupling are left out, and no bar covers those or the functional's error.

Gallium has a softer PAW dataset here than in the structure's relaxation, so that the electrons settle faster. The structure wasn't relaxed again with it.

Relaxed in PET-MAD the atoms moved by up to 0.15 Å, so its curvatures were taken at DFT's positions.

### Wall time and hardware

Phonons by finite displacements in PET-MAD, supercells of 96 and 48 atoms: 166 s of wall time on 16 virtual x86-64 CPUs (AMD EPYC), loading included
VASP, r²SCAN+rVV10, 48 atoms on 100 wave vectors: 3747 s of wall time on 60 virtual x86-64 CPUs
VASP, r²SCAN+rVV10, displaced supercell of 96 atoms on 14 wave vectors: a median of 3770 s of wall time each over 10 runs, on 60 virtual x86-64 CPUs
VASP, r²SCAN+rVV10, displaced supercell of 48 atoms on 18 wave vectors: a median of 711 s of wall time each over 30 runs, on 60 virtual x86-64 CPUs
